# The orderings of Cs8Sr2Mn2HgPb3Br24 on framework F3

The nominal charges in Cs8Sr2Mn2HgPb3Br24 are Cs +1, Sr +2, Mn +2, Hg +2, Pb +2 and Br -1. This lists ways in which its elements can be arranged on one framework, each relaxed, atoms and cell together. These energies come from a learned interatomic potential, not from DFT, and are for static structures at zero pressure.

Framework F3 was taken from state S220. In its cell of 40 atoms, Mn, Sr, Hg and Pb share sites, which gives 1680 arrangements. With the shared sites taken as alike it has space group Cm, and 2 symmetry operations map the cell on itself. Symmetry leaves 868 distinct ones, and all were relaxed.

The mean cell, in Å and degrees: a 8.998, b 10.555, c 17.034, α 83.9, β 74.7, γ 64.7
Its other atoms, in fractional coordinates:
Cs 0.675 0.575 0.827
Cs 0.832 0.402 0.177
Cs 0.000 0.078 0.676
Cs 0.508 0.907 0.329
Cs 0.176 0.576 0.825
Cs 0.342 0.403 0.179
Cs 0.499 0.077 0.677
Cs 0.009 0.906 0.330
Br 0.712 0.825 0.500
Br 0.795 0.156 0.505
Br 0.203 0.347 0.009
Br 0.302 0.666 0.995
Br 0.665 0.521 0.400
Br 0.840 0.463 0.608
Br 0.059 0.029 0.106
Br 0.442 0.973 0.899
Br 0.379 0.787 0.710
Br 0.132 0.194 0.293
Br 0.584 0.288 0.795
Br 0.927 0.685 0.214
Br 0.216 0.825 0.500
Br 0.297 0.157 0.505
Br 0.709 0.327 0.003
Br 0.792 0.663 0.996
Br 0.167 0.521 0.401
Br 0.344 0.461 0.606
Br 0.556 0.030 0.107
Br 0.945 0.966 0.893
Br 0.875 0.790 0.711
Br 0.633 0.192 0.296
Br 0.085 0.288 0.796
Br 0.423 0.694 0.214
The shared sites:
1 0.585 0.154 0.943
2 0.424 0.840 0.065
3 0.518 0.660 0.560
4 0.992 0.324 0.446
5 0.063 0.152 0.942
6 0.967 0.762 0.060
7 0.016 0.661 0.560
8 0.493 0.322 0.447

Each line gives the elements on the shared sites in that order, the space group before relaxing if it isn't P1, the number of arrangements that symmetry makes the same as this one, the relaxed volume in Å³/atom, and the energy in meV per atom above the lowest state of Cs8Sr2Mn2HgPb3Br24 that the search found. These are the 100 lowest of the 868, in no order.

Pb Hg Pb Pb Mn Sr Sr Mn, ×2, 34.88, +0.5
Mn Mn Sr Pb Pb Hg Pb Sr, ×2, 35.08, +0.4
Pb Pb Mn Mn Sr Sr Pb Hg, ×2, 35.06, +0.8
Pb Sr Mn Hg Sr Pb Pb Mn, ×2, 35.07, +0.8
Mn Sr Sr Mn Pb Hg Pb Pb, ×2, 34.88, +0.5
Pb Mn Mn Hg Sr Pb Sr Pb, ×2, 34.88, +0.5
Sr Sr Mn Mn Pb Pb Hg Pb, ×2, 35.07, +0.8
Sr Mn Pb Pb Hg Pb Mn Sr, ×2, 34.88, +0.5
Pb Pb Hg Sr Mn Pb Sr Mn, ×2, 34.90, +0.8
Mn Sr Sr Mn Pb Pb Hg Pb, ×2, 34.89, +0.5
Pb Pb Pb Sr Hg Mn Mn Sr, ×2, 34.91, +0.5
Hg Sr Sr Pb Mn Mn Pb Pb, ×2, 35.06, +0.9
Pb Pb Hg Sr Pb Sr Mn Mn, ×2, 35.02, +0.1
Hg Pb Pb Pb Mn Mn Sr Sr, ×2, 35.11, +0.9
Hg Mn Mn Sr Pb Sr Pb Pb, ×2, 34.91, +0.9
Hg Mn Pb Pb Mn Sr Pb Sr, ×2, 35.03, +0.1
Sr Pb Pb Pb Hg Mn Mn Sr, ×2, 34.91, +0.8
Pb Pb Hg Sr Mn Sr Pb Mn, ×2, 34.89, +0.5
Pb Sr Mn Pb Sr Pb Hg Mn, ×2, 35.10, +0.9
Pb Mn Pb Sr Hg Pb Mn Sr, ×2, 34.91, +0.5
Mn Mn Sr Sr Hg Pb Pb Pb, ×2, 35.10, +0.9
Hg Sr Pb Sr Mn Mn Pb Pb, ×2, 35.04, +0.1
Hg Mn Pb Pb Mn Pb Sr Sr, ×2, 35.08, +0.4
Pb Pb Mn Mn Sr Pb Sr Hg, ×2, 35.03, +0.2
Mn Hg Pb Pb Sr Pb Sr Mn, ×2, 34.91, +0.9
Pb Pb Sr Mn Mn Hg Sr Pb, ×2, 34.92, +0.5
Sr Pb Pb Mn Mn Hg Sr Pb, ×2, 34.88, +0.5
Mn Mn Pb Pb Sr Hg Sr Pb, ×2, 35.09, +0.7
Pb Pb Pb Hg Sr Sr Mn Mn, ×2, 35.10, +0.9
Sr Mn Mn Hg Pb Pb Pb Sr, ×2, 34.90, +0.8
Pb Pb Mn Sr Sr Mn Pb Hg, ×2, 34.89, +0.5
Sr Hg Pb Pb Mn Pb Sr Mn, ×2, 34.89, +0.5
Pb Pb Sr Mn Pb Sr Mn Hg, ×2, 35.05, +0.9
Pb Sr Sr Hg Pb Pb Mn Mn, ×2, 35.06, +0.9
Mn Pb Pb Mn Sr Hg Sr Pb, ×2, 34.91, +0.9
Sr Mn Pb Pb Mn Hg Sr Pb, ×2, 35.05, +0.1
Pb Hg Sr Pb Mn Pb Sr Mn, ×2, 34.91, +0.5
Hg Mn Sr Pb Mn Pb Pb Sr, ×2, 35.08, +0.8
Pb Mn Pb Pb Hg Sr Mn Sr, ×2, 34.88, +0.5
Pb Pb Hg Mn Pb Sr Mn Sr, ×2, 35.06, +0.8
Mn Sr Pb Mn Pb Sr Hg Pb, ×2, 34.91, +0.5
Sr Sr Pb Pb Hg Mn Mn Pb, ×2, 34.89, +0.8
Pb Pb Hg Mn Mn Pb Sr Sr, ×2, 34.90, +0.8
Mn Mn Pb Sr Hg Sr Pb Pb, ×2, 35.07, +0.8
Hg Sr Pb Pb Mn Mn Sr Pb, ×2, 35.07, +0.5
Pb Pb Mn Mn Sr Sr Hg Pb, ×2, 35.09, +0.9
Pb Pb Hg Pb Mn Sr Sr Mn, ×2, 34.89, +0.5
Sr Hg Pb Pb Mn Sr Pb Mn, ×2, 34.90, +0.8
Mn Sr Pb Mn Pb Hg Sr Pb, ×2, 34.90, +0.8
Mn Mn Pb Sr Sr Hg Pb Pb, ×2, 35.07, +0.9
Pb Pb Sr Hg Sr Pb Mn Mn, ×2, 35.06, +0.7
Pb Pb Sr Sr Pb Mn Mn Hg, ×2, 34.91, +0.8
Pb Hg Pb Pb Mn Mn Sr Sr, ×2, 35.10, +0.7
Pb Pb Mn Pb Sr Mn Sr Hg, ×2, 34.90, +0.5
Sr Sr Mn Mn Pb Pb Pb Hg, ×2, 35.10, +0.9
Pb Hg Sr Pb Mn Sr Pb Mn, ×2, 34.91, +0.8
Pb Pb Mn Mn Sr Pb Hg Sr, ×2, 35.05, +0.5
Sr Mn Pb Sr Hg Pb Mn Pb, ×2, 34.91, +0.8
Hg Pb Pb Sr Mn Mn Sr Pb, ×2, 35.08, +0.4
Pb Sr Hg Sr Pb Pb Mn Mn, ×2, 35.06, +0.8
Pb Pb Pb Sr Sr Mn Mn Hg, ×2, 34.91, +0.8
Sr Mn Pb Pb Mn Hg Pb Sr, ×2, 35.08, +0.5
Sr Hg Pb Sr Mn Mn Pb Pb, ×2, 35.07, +0.6
Mn Mn Sr Sr Pb Hg Pb Pb, ×2, 35.08, +0.8
Pb Sr Mn Mn Sr Pb Pb Hg, ×2, 35.06, +0.4
Pb Pb Mn Hg Sr Sr Pb Mn, ×2, 35.06, +0.4
Pb Mn Sr Hg Pb Pb Mn Sr, ×2, 34.90, +0.8
Pb Hg Sr Sr Mn Mn Pb Pb, ×2, 35.12, +0.9
Pb Mn Sr Pb Mn Hg Pb Sr, ×2, 35.11, +0.9
Pb Pb Sr Pb Sr Mn Mn Hg, ×2, 34.92, +0.9
Pb Pb Mn Hg Sr Pb Sr Mn, ×2, 35.02, +0.1
Sr Pb Pb Pb Sr Mn Mn Hg, ×2, 34.92, +0.5
Mn Hg Pb Pb Sr Mn Sr Pb, ×2, 35.09, +0.9
Pb Pb Hg Mn Mn Sr Sr Pb, ×2, 34.91, +0.8
Pb Pb Mn Pb Sr Sr Hg Mn, ×2, 35.06, +0.4
Pb Pb Hg Sr Sr Pb Mn Mn, ×2, 35.05, +0.9
Sr Pb Pb Sr Hg Mn Mn Pb, ×2, 34.88, +0.5
Hg Sr Pb Pb Mn Mn Pb Sr, ×2, 35.08, +0.7
Hg Sr Mn Sr Pb Mn Pb Pb, ×2, 34.87, +0.5
Hg Mn Sr Pb Mn Sr Pb Pb, ×2, 35.05, +0.9
Hg Mn Pb Pb Mn Sr Sr Pb, ×2, 35.07, +0.4
Pb Sr Hg Mn Pb Pb Mn Sr, ×2, 35.02, +0.2
Pb Sr Hg Pb Mn Sr Pb Mn, ×2, 34.91, +0.5
Pb Pb Mn Sr Sr Pb Hg Mn, ×2, 35.05, +0.5
Pb Pb Hg Pb Sr Sr Mn Mn, ×2, 35.06, +0.8
Pb Mn Mn Hg Sr Pb Pb Sr, ×2, 34.88, +0.5
Sr Mn Pb Hg Sr Pb Mn Pb, ×2, 34.91, +0.5
Sr Hg Pb Pb Mn Mn Sr Pb, ×2, 35.05, +0.1
Pb Sr Sr Mn Pb Pb Mn Hg, ×2, 35.05, +0.5
Pb Pb Sr Hg Pb Sr Mn Mn, ×2, 35.06, +0.5
Pb Pb Sr Mn Sr Pb Mn Hg, ×2, 35.07, +0.8
Pb Hg Pb Sr Mn Mn Sr Pb, ×2, 35.08, +0.3
Mn Sr Pb Mn Sr Hg Pb Pb, ×2, 34.89, +0.8
Pb Sr Pb Pb Hg Mn Mn Sr, ×2, 34.90, +0.9
Hg Pb Sr Sr Mn Mn Pb Pb, ×2, 35.07, +0.8
Pb Sr Mn Mn Sr Pb Hg Pb, ×2, 35.06, +0.4
Pb Sr Hg Pb Mn Pb Sr Mn, ×2, 34.91, +0.8
Pb Sr Hg Mn Mn Pb Pb Sr, ×2, 34.88, +0.5
Sr Mn Pb Pb Hg Sr Mn Pb, ×2, 34.90, +0.8
Pb Pb Hg Mn Sr Pb Mn Sr, ×2, 35.05, +0.9

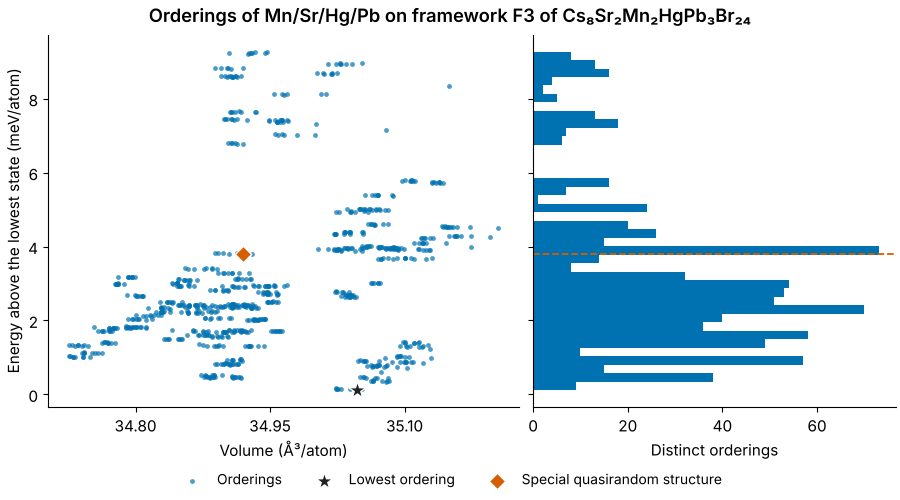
The 868 distinct orderings of Mn/Sr/Hg/Pb in the 40-atom cell of framework F3 lie from +0.1 to +9.3 meV/atom once relaxed. The special quasirandom structure lies at +3.8. The mean over all arrangements is +3.1.
